# Compression and biaxial strain: Th4Sc2Pd2O13, polymorph F3

The nominal charges in Th4Sc2Pd2O13 are Th +4, Sc +3, Pd +2 and O -2.

## Compression and biaxial strain of Th4Sc2Pd2O13, polymorph F3

The elastic constants hold for small strains. These calculations go further, to see how the crystal stiffens under pressure, which of its bonds give way, and what it would cost to hold it to a substrate. They also follow its gap.

The values are for this polymorph's structure F3-1.

### The set-up

The settings and the unstrained structure are those of the elastic constants: VASP with plane waves up to 600 eV and r²SCAN+rVV10, in a cell of 21 atoms with a 5×2×2 k-mesh. There is no spin polarisation or spin–orbit coupling. Normal stresses first have the finite basis's offset taken off, which the strained cells put at 0.457 GPa, with tension positive, times the unstrained volume over the cell's own. The unstrained cell keeps a stress of -0.005 0.001 -0.008 0.000 0.010 0.000 GPa, with tension positive and in the order xx, yy, zz, yz, xz, xy. All pressures, stresses and energies here are counted from the unstrained cell's. A gap is the least over the k-mesh and the two k-points at which an earlier k-mesh had its band edges, so an edge that moved elsewhere, or to another k-point that was equivalent before the strain, would be missed. The k-points are in the calculated cell's reciprocal vectors. A relaxation starts from a guess in the open learned potential PET-OMat, as far as that stays near the start, and DFT takes it to forces under 10 meV/Å, or 20 after eight points. One that doesn't get there may end by repeating its best geometry. For each point the listings have VASP's last cycle, its energy in eV and its stress, and then the largest force. The stress is in kbar, in the order xx, yy, zz, xy, yz, zx, and is positive in compression, so a tenth of the mean of the first three is a pressure in GPa. The unstrained cell's last point was:

```
DAV:   5    -0.508363147697E+03   -0.30079E-07   -0.27119E-07  1928   0.794E-03
   1 F= -.50836315E+03 E0= -.50836315E+03  d E =-.132630E-33
  in kB      -4.51294    -4.57647    -4.48494    -0.00000    -0.00000    -0.10159
```

The levels, in eV, are:

```
on the mesh  k = 0.4000 0.0000 0.0000  highest filled 5.8335  lowest empty 8.3887
on the mesh  k = 0.0000 0.5000 0.0000  highest filled 5.7907  lowest empty 8.1813
at an edge   k = 0.5000 0.3333 0.0000  highest filled 5.8393  lowest empty 8.3845
at an edge   k = 0.0000 0.5000 0.0000  highest filled 5.7908  lowest empty 8.1814
```

The gap is 8.1813 − 5.8393 = 2.3420 eV.

### Under pressure

At each pressure the cell and the atoms relax to the least enthalpy, E + PV. The cell keeps its atoms and whatever symmetry it has, so a transition that needs a larger or less symmetric one would not show. Space groups are those found within 0.01 Å.

At a target of -1.50 GPa the points were:

```
point 1
DAV:  12    -0.508351095882E+03    0.41130E-06   -0.21530E-06  2282   0.176E-02
   1 F= -.50835110E+03 E0= -.50835110E+03  d E =-.134241E-40
  in kB     -19.70490   -19.60257   -19.61930    -0.00000    -0.00000    -0.04658
  largest force 4.9 meV/Å
```

The last point's cell, positions and forces are:

```
  volume of cell :      282.43
      direct lattice vectors                 reciprocal lattice vectors
     0.000000012 -3.912695700  0.000000002    -0.059508730 -0.255578271 -0.009246758
    -8.402601206  1.956347825  0.003041999    -0.119017461 -0.000000000 -0.018493516
     1.334930100 -0.000000000 -8.591118900    -0.000042142 -0.000000000 -0.116405822

 POSITION                                       TOTAL-FORCE (eV/Angst)
 -----------------------------------------------------------------------------------
     -4.79321      0.20089     -4.73721        -0.002563      0.000374     -0.000307
     -2.27447     -1.75546     -3.85087         0.002563      0.000374      0.000307
      0.66747     -1.92151     -4.29556         0.000000     -0.000922      0.000000
      0.03484     -2.02230     -8.36501        -0.000742      0.000390     -0.000851
     -7.10252     -0.06596     -0.22307         0.000742      0.000390      0.000851
     -2.49826     -0.07942     -5.88379         0.000502      0.000493     -0.000709
     -5.21114     -1.98726     -6.82789        -0.000055     -0.000720     -0.001972
      0.45420     -0.06651     -6.36136        -0.003295     -0.000627      0.002108
     -4.56941     -2.03577     -2.70429        -0.000502      0.000493      0.000709
     -4.43276     -0.09459     -0.94476        -0.001383     -0.000538     -0.000613
     -7.52187     -2.02286     -2.22671         0.003295     -0.000627     -0.002108
     -2.63491     -2.05094     -7.64332         0.001383     -0.000538      0.000613
     -1.85653     -0.03091     -1.76019         0.000055     -0.000720      0.001972
     -3.64594     -0.19125     -2.90212         0.004389      0.000369      0.002145
     -3.42173     -2.14760     -5.68596        -0.004389      0.000369     -0.002145
     -6.19157      1.08310     -3.57185        -0.001604      0.001526      0.001311
     -0.87610     -0.87324     -5.01623         0.001604      0.001526     -0.001311
     -0.47599     -2.03674     -2.04419        -0.004420     -0.001464      0.001634
     -1.31275     -0.06196     -8.01537        -0.000397      0.000658     -0.003904
     -5.75493     -2.01831     -0.57270         0.000397      0.000658      0.003904
     -6.59168     -0.08039     -6.54388         0.004420     -0.001464     -0.001634
 -----------------------------------------------------------------------------------
    total drift:                                0.000064     -0.000693     -0.000035
```

The levels, in eV, are:

```
on the mesh  k = 0.4000 0.0000 0.0000  highest filled 5.7420  lowest empty 8.2727
on the mesh  k = 0.0000 0.5000 0.0000  highest filled 5.7012  lowest empty 8.0766
at an edge   k = 0.5000 0.3333 0.0000  highest filled 5.7479  lowest empty 8.2680
at an edge   k = 0.0000 0.5000 0.0000  highest filled 5.7015  lowest empty 8.0770
```

The gap is 8.0766 − 5.7479 = 2.3287 eV.

At a target of 1.50 GPa the points were:

```
point 1
DAV:  12    -0.508351528865E+03    0.17720E-06   -0.17540E-06  2257   0.162E-02
   1 F= -.50835153E+03 E0= -.50835153E+03  d E =-.837902E-11
  in kB      10.52930    10.42331    10.59043    -0.00000     0.00000    -0.17569
  largest force 4.4 meV/Å
```

The last point's cell, positions and forces are:

```
  volume of cell :      277.35
      direct lattice vectors                 reciprocal lattice vectors
    -0.000000012 -3.886348900 -0.000000002    -0.059723895 -0.257310917 -0.009271529
    -8.371323294  1.943174475 -0.003448899    -0.119447788  0.000000000 -0.018543057
     1.323349100  0.000000000 -8.524544700     0.000048327  0.000000000 -0.117300816

 POSITION                                       TOTAL-FORCE (eV/Angst)
 -----------------------------------------------------------------------------------
     -4.77788      0.17964     -4.71883         0.001844     -0.000564      0.001459
     -2.27009     -1.76353     -3.80917        -0.001844     -0.000564     -0.001459
      0.66167     -1.93136     -4.26227         0.000000      0.003189      0.000000
      0.03080     -2.00627     -8.28879         0.000211      0.000147      0.000354
     -7.07878     -0.06310     -0.23921        -0.000211      0.000147     -0.000354
     -2.49626     -0.07123     -5.81804         0.001232     -0.000462      0.001862
     -5.20070     -1.97541     -6.78699         0.000707     -0.000085      0.002165
      0.44392     -0.06247     -6.30000         0.002682     -0.000153     -0.001080
     -4.55172     -2.01440     -2.70996        -0.001232     -0.000462     -0.001862
     -4.41219     -0.08540     -0.94855         0.001752      0.000117     -0.000014
     -7.49190     -2.00564     -2.22799        -0.002682     -0.000153      0.001080
     -2.63578     -2.02858     -7.57944        -0.001752      0.000117      0.000014
     -1.84727     -0.03224     -1.74100        -0.000707     -0.000085     -0.002165
     -3.61809     -0.17380     -2.89321        -0.003061      0.000408     -0.002458
     -3.42988     -2.11697     -5.63478         0.003061      0.000408      0.002458
     -6.17057      1.06656     -3.55987         0.000366     -0.002319     -0.002493
     -0.87740     -0.87661     -4.96812        -0.000366     -0.002319      0.002493
     -0.47391     -2.02406     -2.02816         0.003700      0.001729     -0.001576
     -1.31571     -0.05682     -7.94491        -0.001063     -0.000412      0.002913
     -5.73226     -1.99999     -0.58309         0.001063     -0.000412     -0.002913
     -6.57406     -0.08089     -6.49983        -0.003700      0.001729      0.001576
 -----------------------------------------------------------------------------------
    total drift:                               -0.000014      0.000023      0.000039
```

The levels, in eV, are:

```
on the mesh  k = 0.4000 0.0000 0.0000  highest filled 5.9226  lowest empty 8.5011
on the mesh  k = 0.0000 0.5000 0.0000  highest filled 5.8779  lowest empty 8.2824
at an edge   k = 0.5000 0.3333 0.0000  highest filled 5.9283  lowest empty 8.4978
at an edge   k = 0.0000 0.5000 0.0000  highest filled 5.8779  lowest empty 8.2825
```

The gap is 8.2824 − 5.9283 = 2.3541 eV.

At a target of 4.00 GPa the points were:

```
point 1
DAV:  12    -0.508284241011E+03    0.80337E-06   -0.18103E-06  2208   0.165E-02
   1 F= -.50828424E+03 E0= -.50828424E+03  d E =-.114368E-18
  in kB      35.71149    35.50819    35.83826    -0.00000    -0.00000    -0.25220
  largest force 11.4 meV/Å
point 2
DAV:   7    -0.508285245786E+03    0.39390E-06   -0.16984E-06  2168   0.167E-02
   1 F= -.50828525E+03 E0= -.50828525E+03  d E =-.359969E-15
  in kB      35.41990    35.32873    35.43648    -0.00000    -0.00000    -0.08444
  largest force 4.0 meV/Å
```

The last point's cell, positions and forces are:

```
  volume of cell :      273.48
      direct lattice vectors                 reciprocal lattice vectors
    -0.000000000 -3.865565547  0.000000000    -0.059878334 -0.258694359 -0.009280067
    -8.348716734  1.932782774 -0.009995075    -0.119756667 -0.000000000 -0.018560134
     1.313087923  0.000000000 -8.472515864     0.000141278 -0.000000000 -0.118006801

 POSITION                                       TOTAL-FORCE (eV/Angst)
 -----------------------------------------------------------------------------------
     -4.76707      0.16233     -4.70501        -0.000489     -0.000220     -0.001623
     -2.26856     -1.77045     -3.77750         0.000489     -0.000220      0.001623
      0.65654     -1.93901     -4.23626         0.000000     -0.002830      0.000000
      0.02552     -1.99341     -8.23004         0.000334     -0.000305     -0.001066
     -7.06115     -0.06063     -0.25247        -0.000334     -0.000305      0.001066
     -2.49467     -0.06422     -5.76587        -0.000800      0.000251     -0.001058
     -5.19480     -1.96615     -6.75514         0.000250     -0.000259     -0.002345
      0.43509     -0.05978     -6.25285        -0.000523      0.000319     -0.000992
     -4.54096     -1.99701     -2.71664         0.000800      0.000251      0.001058
     -4.39597     -0.07805     -0.95268        -0.001152      0.000031      0.000477
     -7.47072     -1.99256     -2.22966         0.000523      0.000319      0.000992
     -2.63966     -2.01083     -7.52983         0.001152      0.000031     -0.000477
     -1.84083     -0.03337     -1.72737        -0.000250     -0.000259      0.002345
     -3.59734     -0.15962     -2.88804         0.000994      0.000173      0.000758
     -3.43829     -2.09240     -5.59447        -0.000994      0.000173     -0.000758
     -6.15630      1.05272     -3.55182        -0.000622      0.002448      0.003084
     -0.87933     -0.88007     -4.93069         0.000622      0.002448     -0.003084
     -0.47250     -2.01364     -2.01551        -0.001674     -0.000886      0.001275
     -1.32031     -0.05257     -7.88981         0.001294     -0.000137     -0.001245
     -5.71531     -1.98535     -0.59270        -0.001294     -0.000137      0.001245
     -6.56313     -0.08086     -6.46700         0.001674     -0.000886     -0.001275
 -----------------------------------------------------------------------------------
    total drift:                                0.000042      0.003525      0.000031
```

The levels, in eV, are:

```
on the mesh  k = 0.4000 0.0000 0.0000  highest filled 6.0643  lowest empty 8.6793
on the mesh  k = 0.0000 0.5000 0.0000  highest filled 6.0179  lowest empty 8.4425
at an edge   k = 0.5000 0.3333 0.0000  highest filled 6.0700  lowest empty 8.6773
at an edge   k = 0.0000 0.5000 0.0000  highest filled 6.0179  lowest empty 8.4424
```

The gap is 8.4424 − 6.0700 = 2.3724 eV.

At a target of 7.00 GPa the points were:

```
point 1
DAV:  11    -0.508131924260E+03   -0.28686E-06   -0.75126E-06  3648   0.230E-02
   1 F= -.50813192E+03 E0= -.50813192E+03  d E =-.377570E-26
  in kB      66.17008    65.89376    66.28808     0.00000    -0.00000    -0.21550
  largest force 17.7 meV/Å
point 2
DAV:   7    -0.508136277346E+03    0.55571E-06   -0.35991E-06  2632   0.187E-02
   1 F= -.50813628E+03 E0= -.50813628E+03  d E =-.298699E-16
  in kB      65.27586    65.19120    65.27815     0.00000    -0.00000    -0.05453
  largest force 2.9 meV/Å
```

The last point's cell, positions and forces are:

```
  volume of cell :      269.14
      direct lattice vectors                 reciprocal lattice vectors
     0.000000000 -3.842014435  0.000000000    -0.060046197 -0.260280126 -0.009278165
    -8.323970237  1.921007217 -0.019103557    -0.120092393 -0.000000000 -0.018556330
     1.299883670  0.000000000 -8.412554753     0.000272710 -0.000000000 -0.118827816

 POSITION                                       TOTAL-FORCE (eV/Angst)
 -----------------------------------------------------------------------------------
     -4.75669      0.14248     -4.69042        -0.000652     -0.000308     -0.000336
     -2.26740     -1.77853     -3.74124         0.000652     -0.000308      0.000336
      0.64994     -1.94793     -4.20628         0.000000     -0.002423      0.000000
      0.01728     -1.97868     -8.16376        -0.000014     -0.000215      0.000106
     -7.04136     -0.05767     -0.26790         0.000014     -0.000215     -0.000106
     -2.49392     -0.05585     -5.70571         0.000202     -0.000112      0.000112
     -5.18998     -1.95597     -6.71999        -0.000291     -0.000004     -0.000597
      0.42355     -0.05707     -6.19992        -0.000012      0.000035      0.000134
     -4.53017     -1.97685     -2.72595        -0.000202     -0.000112     -0.000112
     -4.37761     -0.06958     -0.95858        -0.000991     -0.000113      0.000047
     -7.44763     -1.97808     -2.23174         0.000012      0.000035     -0.000134
     -2.64648     -1.99058     -7.47308         0.000991     -0.000113     -0.000047
     -1.83411     -0.03496     -1.71166         0.000291     -0.000004      0.000597
     -3.57337     -0.14299     -2.88317         0.000203      0.000780      0.000963
     -3.45072     -2.06399     -5.54849        -0.000203      0.000780     -0.000963
     -6.14167      1.03659     -3.54324        -0.000259      0.002294      0.001821
     -0.88242     -0.88442     -4.88842         0.000259      0.002294     -0.001821
     -0.47153     -2.00197     -2.00040        -0.001202     -0.000884     -0.000355
     -1.32778     -0.04750     -7.82689         0.000887     -0.000261     -0.000139
     -5.69631     -1.96851     -0.60477        -0.000887     -0.000261      0.000139
     -6.55255     -0.08097     -6.43126         0.001202     -0.000884      0.000355
 -----------------------------------------------------------------------------------
    total drift:                                0.000009      0.004379     -0.000118
```

The levels, in eV, are:

```
on the mesh  k = 0.4000 0.0000 0.5000  highest filled 6.2304  lowest empty 8.9257
on the mesh  k = 0.0000 0.5000 0.0000  highest filled 6.1814  lowest empty 8.6255
at an edge   k = 0.5000 0.3333 0.0000  highest filled 6.2343  lowest empty 8.8844
at an edge   k = 0.0000 0.5000 0.0000  highest filled 6.1814  lowest empty 8.6256
```

The gap is 8.6255 − 6.2343 = 2.3912 eV.

At a target of 10.00 GPa the points were:

```
point 1
DAV:  12    -0.507912973672E+03    0.47766E-06   -0.18123E-06  2336   0.164E-02
   1 F= -.50791297E+03 E0= -.50791297E+03  d E =-.215927E-58
  in kB      96.52514    96.19704    96.66354    -0.00000     0.00000    -0.14215
  largest force 28.1 meV/Å
point 2
DAV:   8    -0.507921190360E+03    0.10016E-05   -0.16836E-06  2256   0.155E-02
   1 F= -.50792119E+03 E0= -.50792119E+03  d E =-.117401E-34
  in kB      95.27774    95.18113    95.26580    -0.00000     0.00000    -0.02930
  largest force 4.1 meV/Å
```

The last point's cell, positions and forces are:

```
  volume of cell :      265.08
      direct lattice vectors                 reciprocal lattice vectors
    -0.000000012 -3.819888068 -0.000000002    -0.060195725 -0.261787775 -0.009264867
    -8.301709241  1.909944059 -0.029422504    -0.120391449  0.000000000 -0.018529733
     1.285846711  0.000000000 -8.354407821     0.000423994  0.000000000 -0.119632035

 POSITION                                       TOTAL-FORCE (eV/Angst)
 -----------------------------------------------------------------------------------
     -4.74906      0.12336     -4.67760        -0.000091      0.000004      0.000066
     -2.26680     -1.78658     -3.70623         0.000091      0.000004     -0.000066
      0.64292     -1.95661     -4.17720        -0.000000     -0.004112     -0.000000
      0.00699     -1.96464     -8.10027         0.000604      0.000034      0.000722
     -7.02285     -0.05469     -0.28356        -0.000604      0.000034     -0.000722
     -2.49421     -0.04752     -5.64635         0.000138     -0.000239      0.000335
     -5.18758     -1.94661     -6.68713        -0.000381      0.000039     -0.001354
      0.41117     -0.05484     -6.14962         0.000042      0.000911     -0.000964
     -4.52166     -1.95747     -2.73748        -0.000138     -0.000239     -0.000335
     -4.36008     -0.06142     -0.96558        -0.001684      0.000080      0.000179
     -7.42703     -1.96478     -2.23421        -0.000042      0.000911      0.000964
     -2.65579     -1.97136     -7.41825         0.001684      0.000080     -0.000179
     -1.82829     -0.03666     -1.69670         0.000381      0.000039      0.001354
     -3.55023     -0.12661     -2.87991         0.000199      0.000975      0.000408
     -3.46563     -2.03656     -5.50392        -0.000199      0.000975     -0.000408
     -6.12962      1.02072     -3.53589         0.001965      0.001003      0.001123
     -0.88625     -0.88922     -4.84794        -0.001965      0.001003     -0.001123
     -0.47096     -1.99105     -1.98533        -0.000564     -0.000796     -0.000005
     -1.33738     -0.04243     -7.76603         0.001437      0.000044      0.000404
     -5.67848     -1.95238     -0.61780        -0.001437      0.000044     -0.000404
     -6.54490     -0.08110     -6.39850         0.000564     -0.000796      0.000005
 -----------------------------------------------------------------------------------
    total drift:                                0.000018     -0.001297      0.000018
```

The levels, in eV, are:

```
on the mesh  k = 0.0000 0.0000 0.5000  highest filled 6.4028  lowest empty 9.1792
on the mesh  k = 0.0000 0.5000 0.0000  highest filled 6.3417  lowest empty 8.8010
at an edge   k = 0.5000 0.3333 0.0000  highest filled 6.3929  lowest empty 9.0845
at an edge   k = 0.0000 0.5000 0.0000  highest filled 6.3418  lowest empty 8.8011
```

The gap is 8.8010 − 6.4028 = 2.3982 eV.

Together, the points are:

| pressure (GPa) | volume (Å³/atom) | energy (meV/atom) | a, b, c (Å) | space group | gap (eV) | Pd–O (Å) | Sc–O (Å) | Th–O (Å) |
| --- | --- | --- | --- | --- | --- | --- | --- | --- |
| -1.516 | 13.449 | 0.57 | 16.8052, 3.9127, 8.6942 | C2 | 2.329 | 2.0208 | 2.1787 | 2.4314 |
| 0.000 | 13.326 | 0.00 | 16.7729, 3.8993, 8.6601 | C2 | 2.342 | 2.0172 | 2.1739 | 2.4246 |
| 1.508 | 13.207 | 0.55 | 16.7426, 3.8863, 8.6267 | C2 | 2.354 | 2.0138 | 2.1694 | 2.4180 |
| 4.003 | 13.023 | 3.71 | 16.6974, 3.8656, 8.5737 | C2 | 2.372 | 2.0084 | 2.1625 | 2.4079 |
| 6.995 | 12.816 | 10.80 | 16.6480, 3.8420, 8.5124 | C2 | 2.391 | 2.0024 | 2.1554 | 2.3964 |
| 10.002 | 12.623 | 21.05 | 16.6035, 3.8199, 8.4528 | C2 | 2.398 | 1.9967 | 2.1495 | 2.3857 |

By 10.00 GPa the crystal's lengths have changed by -1.79% on average, and its mean bond lengths by -1.02% for Pd–O, -1.12% for Sc–O and -1.60% for Th–O. The columns of bonds follow the same pairs of atoms at every pressure, those that at rest are within 1.2 times an atom's nearest distance and under 1 Å longer than the sum of the covalent radii, or else under 1.1 times that sum, counting only a cation's distances to anions.

The Birch–Murnaghan equation of third order is P = (3K/2)(x⁷ − x⁵)[1 + (3/4)(K′ − 4)(x² − 1)], with x = (V₀/V)^(1/3). With V₀ held at 13.326 Å³/atom, a fit to 6 points gives K = 166.8 ± 0.2 GPa and K′ = 3.74 ± 0.05, where the error bars are the standard errors of the fit. It returns the pressures -1.511 0.000 1.514 4.003 6.996 10.001 GPa, and misses none by more than 0.006. The same equation fitted to the energies, with V₀ free, gives V₀ = 13.326 Å³/atom, K = 166.4 GPa and K′ = 3.85. A single crystal under pressure has the same stress everywhere, so K should equal Reuss's bound from the elastic tensor, which is 166.4 GPa.

The parabola through the three points nearest to zero pressure gives the gap a slope of +8.4 ± 0.6 meV/GPa. Against the logarithm of the volume the slope, which is the gap's deformation potential, is -1.40 ± 0.13 eV. The error bar is the largest change as further points join the fit.

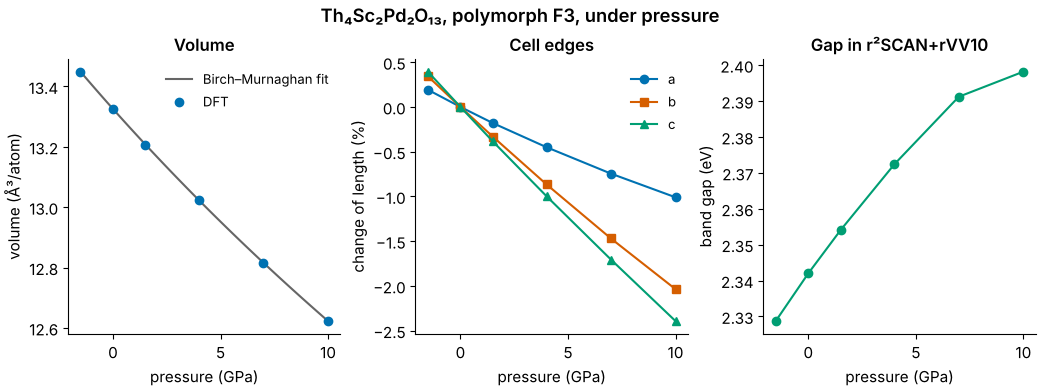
The volume of polymorph F3 against pressure (left), and the change in its cell's edges (middle) and its gap in DFT (right). That is the conventional C2 cell of these runs, whose a, b and c at rest are 16.77, 3.90 and 8.66 Å. At 10.00 GPa the volume is 5.3% smaller than at rest.

### As a strained film

The (0 0 1) planes are the lattice's most widely spaced, with the normal (0.00, 0.00, 1.00), and are the one orientation tried for a film. That plane is stretched or squeezed equally in all directions, as a substrate would hold it, with a positive misfit for a stretch, while the atoms, the thickness and the tilt of the cell's third axis relax. The cell is bulk crystal, with no surface or interface.

At a misfit of -3.0% the points were:

```
point 1
DAV:  12    -0.507865421990E+03    0.62073E-06   -0.21705E-06  2289   0.183E-02
   1 F= -.50786542E+03 E0= -.50786542E+03  d E =-.599224E-49
  in kB     104.09600    78.12415    -7.41279     0.00000    -0.00000    -0.18379
  largest force 51.2 meV/Å
point 2
DAV:  10    -0.507866303956E+03   -0.74265E-06   -0.10963E-06  2160   0.124E-02
   1 F= -.50786630E+03 E0= -.50786630E+03  d E =-.439420E-39
  in kB     106.10194    80.48440    -4.33894     0.00000    -0.00000    -0.13911
  largest force 3.9 meV/Å
```

The last point's cell, positions and forces are:

```
  volume of cell :      271.85
      direct lattice vectors                 reciprocal lattice vectors
     0.000000012 -3.782345300  0.000000002    -0.061467020 -0.264386226 -0.008991689
    -8.134879004  1.891172625  0.002978263    -0.122934042 -0.000000000 -0.017983379
     1.292518444  0.000000000 -8.835631972    -0.000041438 -0.000000000 -0.113184157

 POSITION                                       TOTAL-FORCE (eV/Angst)
 -----------------------------------------------------------------------------------
     -4.62344      0.17276     -4.88358         0.001707     -0.000677      0.000362
     -2.21892     -1.71841     -3.94908        -0.001707     -0.000677     -0.000362
      0.64626     -1.92976     -4.41782         0.000000     -0.003437      0.000000
      0.05091     -1.95359     -8.60147        -0.000231      0.000012      0.000470
     -6.89327     -0.06242     -0.23119         0.000231      0.000012     -0.000470
     -2.41105     -0.06142     -6.07534         0.000991      0.000023     -0.001149
     -5.04719     -1.92939     -7.02522         0.000754     -0.001189     -0.000566
      0.41115     -0.05830     -6.51855        -0.001058      0.001610     -0.001962
     -4.43131     -1.95259     -2.75731        -0.000991      0.000023      0.001149
     -4.26329     -0.07677     -0.98377        -0.000198     -0.000848     -0.000589
     -7.25351     -1.94947     -2.31410         0.001058      0.001610      0.001962
     -2.57907     -1.96794     -7.84888         0.000198     -0.000848      0.000589
     -1.79517     -0.03821     -1.80744        -0.000754     -0.001189      0.000566
     -3.51882     -0.14476     -2.99149         0.002188      0.002969     -0.000862
     -3.32354     -2.03593     -5.84116        -0.002188      0.002969      0.000862
     -5.99195      1.02887     -3.68515         0.000748     -0.000186     -0.003794
     -0.85041     -0.86230     -5.14750        -0.000748     -0.000186      0.003794
     -0.46874     -1.96207     -2.12101        -0.001340      0.000039      0.000731
     -1.26642     -0.06015     -8.23799         0.002354     -0.000036     -0.000700
     -5.57594     -1.95132     -0.59466        -0.002354     -0.000036      0.000700
     -6.37362     -0.07089     -6.71164         0.001340      0.000039     -0.000731
 -----------------------------------------------------------------------------------
    total drift:                                0.000049      0.004635      0.000052
```

The levels, in eV, are:

```
on the mesh  k = 0.4000 0.0000 0.0000  highest filled 6.2851  lowest empty 8.8361
on the mesh  k = 0.0000 0.5000 0.0000  highest filled 6.2045  lowest empty 8.7004
at an edge   k = 0.5000 0.3333 0.0000  highest filled 6.2958  lowest empty 8.8299
at an edge   k = 0.0000 0.5000 0.0000  highest filled 6.2045  lowest empty 8.7005
```

The gap is 8.7004 − 6.2958 = 2.4046 eV.

At a misfit of -1.5% the points were:

```
point 1
DAV:  12    -0.508242552482E+03    0.65983E-06   -0.18442E-06  2240   0.171E-02
   1 F= -.50824255E+03 E0= -.50824255E+03  d E =-.735422E-72
  in kB      48.33024    34.11626    -5.77229    -0.00000     0.00000    -0.18681
  largest force 21.7 meV/Å
point 2
DAV:   9    -0.508242725963E+03   -0.89530E-06   -0.13756E-06  2216   0.143E-02
   1 F= -.50824273E+03 E0= -.50824273E+03  d E =-.159541E-46
  in kB      49.23715    35.07940    -4.38113    -0.00000     0.00000    -0.11501
  largest force 4.4 meV/Å
```

The last point's cell, positions and forces are:

```
  volume of cell :      275.78
      direct lattice vectors                 reciprocal lattice vectors
    -0.000000012 -3.840835100 -0.000000002    -0.060531622 -0.260360045 -0.009142884
    -8.260676331  1.920417575  0.003514660    -0.121063243  0.000000000 -0.018285768
     1.312978923 -0.000000000 -8.692743334    -0.000048948  0.000000000 -0.115045876

 POSITION                                       TOTAL-FORCE (eV/Angst)
 -----------------------------------------------------------------------------------
     -4.70255      0.18256     -4.80125         0.000722     -0.000354     -0.000072
     -2.24515     -1.73785     -3.88798        -0.000722     -0.000354      0.000072
      0.65649     -1.92727     -4.34637        -0.000000     -0.000738     -0.000000
      0.04336     -1.98393     -8.46027        -0.000302      0.000045     -0.000850
     -6.99105     -0.06351     -0.22896         0.000302      0.000045      0.000850
     -2.45435     -0.06971     -5.96069         0.000053      0.000016     -0.000898
     -5.12560     -1.95565     -6.91171         0.000784     -0.000067     -0.000172
      0.43316     -0.06127     -6.42119        -0.000605      0.000677     -0.000828
     -4.49335     -1.99013     -2.72854        -0.000053      0.000016      0.000898
     -4.34361     -0.08361     -0.96309         0.000113     -0.000054     -0.000002
     -7.38086     -1.98169     -2.26804         0.000605      0.000677      0.000828
     -2.60408     -2.00403     -7.72614        -0.000113     -0.000054      0.000002
     -1.82209     -0.03523     -1.77752        -0.000784     -0.000067      0.000172
     -3.57478     -0.16306     -2.94053         0.002468      0.002985     -0.000389
     -3.37291     -2.08348     -5.74870        -0.002468      0.002985      0.000389
     -6.08526      1.05176     -3.62104        -0.002003     -0.003597     -0.001511
     -0.86244     -0.86866     -5.06819         0.002003     -0.003597      0.001511
     -0.47196     -1.99551     -2.07692         0.000448      0.000357      0.001402
     -1.28803     -0.06056     -8.10476         0.001725      0.000361      0.000104
     -5.65966     -1.98098     -0.58447        -0.001725      0.000361     -0.000104
     -6.47573     -0.07509     -6.61231        -0.000448      0.000357     -0.001402
 -----------------------------------------------------------------------------------
    total drift:                                0.000055     -0.000494      0.000025
```

The levels, in eV, are:

```
on the mesh  k = 0.4000 0.0000 0.0000  highest filled 6.0637  lowest empty 8.6192
on the mesh  k = 0.0000 0.5000 0.0000  highest filled 5.9990  lowest empty 8.4469
at an edge   k = 0.5000 0.3333 0.0000  highest filled 6.0717  lowest empty 8.6139
at an edge   k = 0.0000 0.5000 0.0000  highest filled 5.9988  lowest empty 8.4469
```

The gap is 8.4469 − 6.0717 = 2.3752 eV.

At a misfit of +1.5% the points were:

```
point 1
DAV:  12    -0.508250872382E+03    0.34273E-07   -0.24587E-06  2481   0.167E-02
   1 F= -.50825087E+03 E0= -.50825087E+03  d E =-.183432E-56
  in kB     -54.03254   -37.55029    -3.59639    -0.00000     0.00000     0.00116
  largest force 19.2 meV/Å
point 2
DAV:   7    -0.508251037425E+03    0.95936E-06   -0.56649E-06  2744   0.266E-02
   1 F= -.50825104E+03 E0= -.50825104E+03  d E =-.619308E-45
  in kB     -54.50133   -38.17260    -4.50330    -0.00000     0.00000    -0.10030
  largest force 3.8 meV/Å
```

The last point's cell, positions and forces are:

```
  volume of cell :      283.94
      direct lattice vectors                 reciprocal lattice vectors
     0.000000012 -3.957814900  0.000000002    -0.058729252 -0.252664671 -0.009342926
    -8.512271903  1.978907425 -0.008630754    -0.117458505 -0.000000000 -0.018685853
     1.340563748 -0.000000000 -8.426728837     0.000120302 -0.000000000 -0.118650872

 POSITION                                       TOTAL-FORCE (eV/Angst)
 -----------------------------------------------------------------------------------
     -4.87121      0.19551     -4.66244        -0.000109      0.000309     -0.001016
     -2.30050     -1.78340     -3.77292         0.000109      0.000309      0.001016
      0.67028     -1.92771     -4.21336         0.000000     -0.000426      0.000000
      0.01942     -2.04471     -8.19668         0.000499      0.000513     -0.000317
     -7.19113     -0.06580     -0.23868        -0.000499      0.000513      0.000317
     -2.53936     -0.07721     -5.74144        -0.000228      0.000212      0.000877
     -5.28777     -2.00616     -6.70972        -0.000574      0.000817      0.000174
      0.45812     -0.06728     -6.24280         0.000854      0.000307      0.000396
     -4.63235     -2.05612     -2.69392         0.000228      0.000212     -0.000877
     -4.49863     -0.09558     -0.93515        -0.000017      0.000056     -0.000164
     -7.62983     -2.04619     -2.19256        -0.000854      0.000307     -0.000396
     -2.67308     -2.07449     -7.50021         0.000017      0.000056      0.000164
     -1.88394     -0.02725     -1.72564         0.000574      0.000817     -0.000174
     -3.68922     -0.20365     -2.86241        -0.002481     -0.001789      0.000062
     -3.48249     -2.18256     -5.57295         0.002481     -0.001789     -0.000062
     -6.27830      1.09782     -3.51924         0.001645      0.000306      0.003445
     -0.89341     -0.88108     -4.91612        -0.001645      0.000306     -0.003445
     -0.47757     -2.06731     -1.99825        -0.000049      0.000294      0.000785
     -1.34492     -0.05605     -7.86012        -0.000299     -0.000813      0.001582
     -5.82678     -2.03495     -0.57524         0.000299     -0.000813     -0.001582
     -6.69414     -0.08840     -6.43711         0.000049      0.000294     -0.000785
 -----------------------------------------------------------------------------------
    total drift:                                0.000029     -0.007029     -0.000084
```

The levels, in eV, are:

```
on the mesh  k = 0.0000 0.5000 0.5000  highest filled 5.6239  lowest empty 7.9335
on the mesh  k = 0.0000 0.5000 0.0000  highest filled 5.5891  lowest empty 7.9117
at an edge   k = 0.5000 0.3333 0.0000  highest filled 5.6087  lowest empty 8.1494
at an edge   k = 0.0000 0.5000 0.0000  highest filled 5.5892  lowest empty 7.9118
```

The gap is 7.9117 − 5.6239 = 2.2878 eV.

At a misfit of +3.0% the points were:

```
point 1
DAV:  12    -0.507933456840E+03    0.21195E-07   -0.34167E-06  2650   0.162E-02
   1 F= -.50793346E+03 E0= -.50793346E+03  d E =-.959728E-45
  in kB     -99.46842   -64.47870    -2.82612     0.00000    -0.00000     0.07606
  largest force 35.9 meV/Å
point 2
DAV:   9    -0.507934094411E+03    0.20997E-06   -0.49126E-06  2992   0.190E-02
   1 F= -.50793409E+03 E0= -.50793409E+03  d E =-.995291E-41
  in kB    -100.18531   -65.41825    -4.41063     0.00000    -0.00000    -0.10465
  largest force 9.5 meV/Å
```

The last point's cell, positions and forces are:

```
  volume of cell :      288.05
      direct lattice vectors                 reciprocal lattice vectors
    -0.000000000 -4.016304800 -0.000000000    -0.057858072 -0.248985087 -0.009385792
    -8.638076532  2.008152400 -0.023178209    -0.115716144  0.000000000 -0.018771585
     1.346319527 -0.000000000 -8.299294082     0.000323171  0.000000000 -0.120439750

 POSITION                                       TOTAL-FORCE (eV/Angst)
 -----------------------------------------------------------------------------------
     -4.96039      0.19927     -4.60531        -0.000524     -0.000608     -0.001902
     -2.33137     -1.80888     -3.71717         0.000524     -0.000608      0.001902
      0.67316     -1.93070     -4.14965         0.000000     -0.001063     -0.000000
      0.00192     -2.07598     -8.07008         0.001473     -0.000483     -0.000876
     -7.29368     -0.06782     -0.25239        -0.001473     -0.000483      0.000876
     -2.58159     -0.07451     -5.63180        -0.000023     -0.001088      0.000989
     -5.37374     -2.03014     -6.61988        -0.000041      0.000883      0.001503
      0.45912     -0.06931     -6.15777         0.001513     -0.000563      0.000645
     -4.71016     -2.08267     -2.69067         0.000023     -0.001088     -0.000989
     -4.57201     -0.10066     -0.92969        -0.000908     -0.000788      0.000677
     -7.75088     -2.07746     -2.16470        -0.001513     -0.000563     -0.000645
     -2.71974     -2.10881     -7.39278         0.000908     -0.000788     -0.000677
     -1.91802     -0.02199     -1.70259         0.000041      0.000883     -0.001503
     -3.74620     -0.22830     -2.83591        -0.003886     -0.002472      0.001828
     -3.54555     -2.23645     -5.48657         0.003886     -0.002472     -0.001828
     -6.37823      1.12106     -3.48219         0.002490      0.009008      0.001849
     -0.91353     -0.88709     -4.84029        -0.002490      0.009008     -0.001849
     -0.47984     -2.10761     -1.96277        -0.001249     -0.001211     -0.001272
     -1.38174     -0.04990     -7.74492        -0.000994     -0.002147      0.001469
     -5.91002     -2.05805     -0.57756         0.000994     -0.002147     -0.001469
     -6.81192     -0.09946     -6.35970         0.001249     -0.001211      0.001272
 -----------------------------------------------------------------------------------
    total drift:                               -0.000011      0.009688     -0.000051
```

The levels, in eV, are:

```
on the mesh  k = 0.0000 0.0000 0.5000  highest filled 5.4518  lowest empty 8.0570
on the mesh  k = 0.0000 0.5000 0.0000  highest filled 5.4001  lowest empty 7.6420
at an edge   k = 0.5000 0.3333 0.0000  highest filled 5.3888  lowest empty 7.9122
at an edge   k = 0.0000 0.5000 0.0000  highest filled 5.4002  lowest empty 7.6422
```

The gap is 7.6420 − 5.4518 = 2.1902 eV.

The stress that the unstrained cell keeps does work on any strain, which would favour one sign. So the strain energy is the energy less V₀ σ₀:ε, where ε is the whole strain of the relaxed cell. Together, the points are:

| misfit (%) | energy (meV/atom) | strain energy (meV/atom) | from the elastic tensor (meV/atom) | mean tension in the plane (GPa) | strain along the normal (%) | space group | gap (eV) |
| --- | --- | --- | --- | --- | --- | --- | --- |
| -3.0 | 23.66 | 23.67 | 22.08 | -9.797 | 3.25 | C2 | 2.405 |
| -1.5 | 5.73 | 5.74 | 5.52 | -4.677 | 1.57 | C2 | 2.375 |
| 0.0 | 0.00 | 0.00 | 0.00 | 0.000 | 0.00 | C2 | 2.342 |
| 1.5 | 5.34 | 5.33 | 5.52 | 4.186 | -1.51 | C2 | 2.288 |
| 3.0 | 20.43 | 20.42 | 22.08 | 7.839 | -2.97 | C2 | 2.190 |

The elastic tensor gives this plane a biaxial modulus M of 294.9 GPa, an energy of M e² per volume, and a strain along the normal of -1.03 e. The strain energies depart from that as the response stops being linear.

A strain can split a band edge or change which band it is, so the gap's slope is given for each side, from the unstrained point and the nearest other. For each 1% by which the misfit rises it is -22 ± 1 meV when squeezed and -36 ± 14 meV when stretched. The error bar is the change when the further point is used instead.

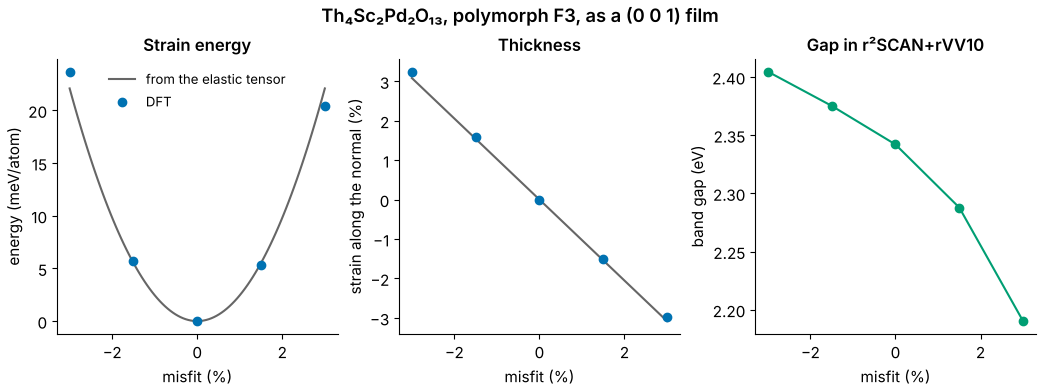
The strain energy of polymorph F3 when its (0 0 1) plane is stretched or squeezed equally in all directions (left), and its strain along the normal (middle) and its gap in DFT (right). The grey lines are what the elastic tensor predicts.

### How far to trust it

The error bars are those of the fits, and leave out the functional's error and the effect of temperature. These runs follow this polymorph alone, in its own cell and symmetry, so they would miss most transitions. These gaps are those of r²SCAN+rVV10, which are usually too small, so their changes mean more than their sizes.
